# The electronic properties of each polymorph of CaNi5Sn3

CaNi5Sn3 is treated as an alloy, with no charges. A search with a learned interatomic potential found its low states, of which a few were chosen to stand for the rest. The states were relaxed in DFT (VASP 6.6.1, r²SCAN+rVV10, PAW, a cutoff of 600 eV, no spin-orbit coupling and no U), keeping their symmetry. They were picked by the potential's energies, as the lowest states of the close polymorphs and of some unlike ones, with samples of the orderings, so some low states are left out. The relaxations used a coarser k-mesh than the final energies and bands. Spins started parallel, so other magnetic orders weren't tried here. A structure is given by its space group, its conventional cell in Å and degrees, and one atom of each site, with its Wyckoff position and fractional coordinates. Wave vectors and meshes refer to the primitive cell that was calculated, which isn't always the one printed. An atom's neighbours are those within 1.2 times the distance of its nearest, with each distance scaled by the two atoms' covalent radii, and any within the sum of those radii.

The states, with their space group (at a looser tolerance than in the listed structures), their energy in meV per atom above the lowest in DFT and in the learned potential, their volume in Å³/atom, and their r²SCAN+rVV10 gap in eV:
S1 (an ordered state), P-62m: 0.0, 0.0, 16.23, metal
DFT failed for 1 more state: 1 ran out of time.

The polymorphs in DFT, with the static energy of the lowest state calculated for each, in meV per atom above the lowest of all and then against the competing mixture:
S1: 0.0, +21.1
Of the potential's leading polymorphs, S2, S5, S4, S6 and S8 have no DFT result.
In static DFT CaNi5Sn3 lies 21.1 meV/atom above Ni3Sn2, CaNi4Sn2 and Ca2NiSn2, which are DFT's lowest mixture of the solids that the potential put in a mixture at any temperature. With the potential's free energies shifted by DFT, the lowest polymorph with DFT and its free energy above the products in meV per atom are S1 at +21.5 at 100 K, S1 at +22.0 at 300 K, S1 at +22.4 at 450 K, S1 at +22.8 at 600 K and S1 at +24.0 at 900 K. On that basis, at 100, 300, 450 and 600 K CaNi5Sn3 is unstable, and would split into Ca2NiSn2, CaNi4Sn2 and Ni3Sn2; at 900 K it is unstable, and would split into Ca3Ni2Sn4, CaNi4Sn2 and Ni3Sn2.

## Each polymorph's properties

The polymorphs' properties are for static structures, with no thermal expansion and no shift of the gap by vibrations.

Polymorph S1, which is taken as one ordered structure:
volume: 16.23 Å³/atom
share that is metallic: 1.00
r²SCAN+rVV10 gap: 0.000 eV
density of states at the Fermi level: 0.510 per eV and atom

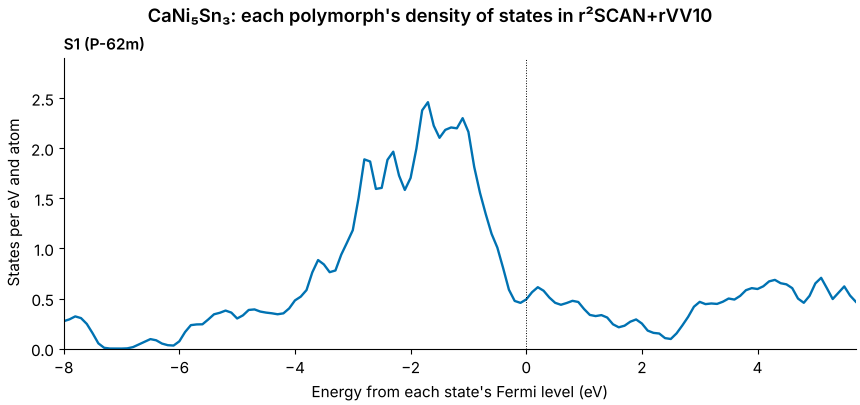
The density of states of S1. Each state's Fermi level is put at 0, and each is smeared by 0.1 eV.
